# Phonon polaritons: YMnCNO3, polymorph S17

The nominal charges in YMnCNO3 are Y +3, Mn +2, C +4, N -3 and O -2.

The modes are from r²SCAN+rVV10 with a Hubbard U of 3.85 eV on Mn, and the response to a field from HSE06, in our DFT code. The log of the vibrations tells of the spins and the U.

Light and a polar vibration of the same frequency mix into a phonon polariton. Its wave vector is k = 2πν√ε(ν), where ε(ν) is ε∞ plus each mode's S/(ν₀² − ν²). The strengths S follow from the Born charges and the modes, and are printed in the log of the infrared spectrum.

With ε∞ of 3.420, 3.432 and 4.134 along x, y and z, and without damping, these give the following. A dash marks a negative permittivity, at which no wave travels. Only the diagonal is used, which is approximate in a crystal of this low symmetry.

| cm⁻¹ | ε xx | ε yy | ε zz | k/2π along x, y, z's fields (cm⁻¹) |
| --- | --- | --- | --- | --- |
| 35.4 | 16.82 | 15.05 | 14.19 | 145 137 133 |
| 70.4 | 11.35 | 21.55 | 16.72 | 237 327 288 |
| 105.4 | -25.73 | -5.59 | 14.13 | – – 396 |
| 140.4 | 15.83 | 8.60 | 6.00 | 559 412 344 |
| 175.4 | 2.93 | 13.83 | 13.91 | 300 652 654 |
| 210.4 | -5.54 | -5.42 | 6.13 | – – 521 |
| 245.4 | -218.21 | -28.12 | 28.16 | – – 1302 |
| 280.4 | 4.93 | 19.30 | -7.15 | 622 1232 – |
| 315.4 | -2.03 | 10.73 | -14.63 | – 1033 – |
| 350.4 | -49.67 | -8.22 | -0.59 | – – – |
| 385.4 | 41.63 | 9.40 | 5.62 | 2487 1182 914 |
| 420.4 | 2.66 | -29.48 | 2.79 | 686 – 702 |
| 455.4 | -5.24 | 0.12 | 7.96 | – 160 1285 |
| 490.4 | 0.26 | 3.61 | 24.33 | 249 932 2419 |
| 525.4 | 6.26 | -0.70 | 541.90 | 1314 – 12231 |
| 560.4 | 0.63 | 1.10 | -2.97 | 443 587 – |
| 595.4 | 1.56 | 7.89 | 9.39 | 743 1672 1825 |
| 630.4 | 2.20 | 1.71 | 1.31 | 934 824 721 |
| 665.4 | 3.53 | 1.53 | 1.99 | 1250 823 940 |
| 700.4 | 1.60 | 1.12 | 2.45 | 887 742 1097 |
| 735.4 | 2.03 | 1.89 | 2.99 | 1047 1010 1272 |
| 770.4 | 2.32 | 2.25 | 3.06 | 1174 1155 1347 |
| 805.4 | 2.67 | 2.52 | 3.31 | 1315 1279 1465 |
| 840.4 | -0.14 | 1.38 | 3.37 | – 988 1542 |
| 875.4 | 2.38 | 2.61 | 3.63 | 1352 1413 1668 |
| 910.4 | 2.59 | 2.76 | 3.78 | 1466 1512 1769 |
| 945.4 | 2.72 | 2.87 | 3.91 | 1559 1601 1868 |
| 980.4 | 2.82 | 2.96 | 4.03 | 1646 1688 1969 |
| 1015.4 | 2.91 | 3.06 | 4.18 | 1732 1775 2075 |
| 1050.4 | 3.04 | 3.20 | 4.51 | 1830 1879 2230 |
| 1085.4 | 2.95 | 3.09 | 3.91 | 1864 1907 2146 |
| 1120.4 | 3.07 | 3.21 | 4.26 | 1962 2007 2313 |
| 1155.4 | 3.14 | 3.29 | 4.41 | 2047 2096 2428 |
| 1190.4 | 3.22 | 3.37 | 4.56 | 2135 2187 2542 |
| 1225.4 | 3.30 | 3.47 | 4.73 | 2227 2283 2666 |
| 1260.4 | 3.42 | 3.60 | 4.97 | 2330 2390 2809 |
| 1295.4 | 3.61 | 3.79 | 5.36 | 2460 2523 2999 |
| 1330.4 | 4.16 | 4.27 | 7.96 | 2714 2748 3754 |
| 1365.4 | 69.15 | 64.58 | 90.20 | 11354 10972 12968 |
| 1400.4 | 1.87 | 2.86 | -2.57 | 1915 2367 – |
| 1435.4 | 2.92 | 3.69 | 3.28 | 2451 2757 2599 |
| 1470.4 | 3.37 | 4.75 | 4.24 | 2698 3203 3028 |
| 1505.4 | 48.00 | 197.07 | 28.29 | 10430 21133 8007 |
| 1540.4 | 14.26 | 1.45 | 54.28 | 5817 1857 11349 |
| 1575.4 | 2.53 | 2.18 | 2.74 | 2508 2328 2609 |
| 1610.4 | 2.78 | 2.53 | 3.50 | 2685 2559 3012 |
| 1645.4 | 2.89 | 2.71 | 3.81 | 2797 2706 3213 |
| 1680.4 | 2.96 | 2.82 | 4.01 | 2890 2822 3367 |
| 1715.4 | 3.01 | 2.90 | 4.17 | 2974 2922 3504 |
| 1750.4 | 3.04 | 2.96 | 4.31 | 3054 3013 3635 |
| 1785.4 | 3.07 | 3.01 | 4.45 | 3130 3099 3765 |
| 1820.4 | 3.10 | 3.06 | 4.59 | 3204 3182 3900 |
| 1855.4 | 3.12 | 3.09 | 4.75 | 3277 3262 4043 |
| 1890.4 | 3.14 | 3.12 | 4.94 | 3349 3342 4200 |
| 1925.4 | 3.16 | 3.16 | 5.17 | 3420 3421 4379 |
| 1960.4 | 3.17 | 3.19 | 5.50 | 3491 3500 4596 |
| 1995.4 | 3.19 | 3.22 | 5.98 | 3562 3582 4878 |
| 2030.4 | 3.20 | 3.27 | 6.80 | 3633 3670 5293 |
| 2065.4 | 3.22 | 3.34 | 8.56 | 3705 3776 6043 |
| 2100.4 | 3.25 | 3.57 | 15.39 | 3786 3968 8241 |
| 2135.4 | 3.16 | 2.54 | -21.42 | 3794 3400 – |
| 2170.4 | 3.24 | 3.29 | -2.05 | 3909 3936 – |
| 2205.4 | 3.19 | 2.86 | 0.43 | 3939 3729 1449 |
| 2240.4 | 3.22 | 3.07 | 1.52 | 4022 3924 2763 |
| 2275.4 | 3.24 | 3.13 | 2.09 | 4093 4023 3293 |
| 2310.4 | 3.25 | 3.16 | 2.45 | 4162 4106 3618 |
| 2345.4 | 3.25 | 3.18 | 2.70 | 4230 4183 3854 |
| 2380.4 | 3.26 | 3.20 | 2.88 | 4298 4257 4041 |
| 2415.4 | 3.27 | 3.21 | 3.02 | 4365 4329 4198 |
| 2450.4 | 3.27 | 3.22 | 3.13 | 4432 4400 4335 |
| 2485.4 | 3.28 | 3.23 | 3.22 | 4499 4470 4460 |
| 2520.4 | 3.28 | 3.24 | 3.29 | 4566 4540 4575 |
| 2555.4 | 3.29 | 3.25 | 3.36 | 4632 4608 4683 |
| 2590.4 | 3.29 | 3.26 | 3.41 | 4699 4677 4785 |
| 2625.4 | 3.29 | 3.27 | 3.46 | 4765 4745 4883 |
| 2660.4 | 3.30 | 3.27 | 3.50 | 4832 4813 4978 |
| 2695.4 | 3.30 | 3.28 | 3.54 | 4898 4880 5070 |
| 2730.4 | 3.31 | 3.28 | 3.57 | 4964 4948 5159 |

Where some of the whole tensor's principal values are negative and others positive the crystal is hyperbolic, and guides light on cones. These are the ranges over which the number of negative values stays the same, leaving out those narrower than 3 cm⁻¹:

| From (cm⁻¹) | To (cm⁻¹) | Signs |
| --- | --- | --- |
| 105 | 115 | one principal value negative |
| 122 | 127 | one principal value negative |
| 154 | 160 | one principal value negative |
| 167 | 172 | one principal value negative |
| 201 | 206 | one principal value negative |
| 207 | 217 | one principal value negative |
| 229 | 237 | one principal value negative |
| 238 | 245 | one principal value negative |
| 253 | 260 | one principal value negative |
| 264 | 267 | two negative |
| 267 | 275 | one principal value negative |
| 278 | 282 | two negative |
| 284 | 287 | two negative |
| 288 | 292 | one principal value negative |
| 294 | 299 | one principal value negative |
| 300 | 306 | one principal value negative |
| 308 | 313 | one principal value negative |
| 314 | 326 | one principal value negative |
| 327 | 332 | two negative |
| 333 | 338 | one principal value negative |
| 342 | 346 | two negative |
| 349 | 359 | two negative |
| 360 | 365 | one principal value negative |
| 365 | 368 | two negative |
| 369 | 386 | one principal value negative |
| 387 | 394 | two negative |
| 407 | 412 | one principal value negative |
| 420 | 426 | one principal value negative |
| 433 | 447 | one principal value negative |
| 448 | 455 | two negative |
| 456 | 473 | one principal value negative |
| 473 | 483 | two negative |
| 483 | 493 | one principal value negative |
| 495 | 504 | one principal value negative |
| 505 | 518 | one principal value negative |
| 518 | 526 | two negative |
| 529 | 557 | two negative |
| 557 | 585 | one principal value negative |
| 596 | 604 | one principal value negative |
| 604 | 614 | one principal value negative |
| 647 | 651 | one principal value negative |
| 659 | 664 | one principal value negative |
| 670 | 675 | one principal value negative |
| 681 | 689 | one principal value negative |
| 838 | 842 | one principal value negative |
| 1366 | 1384 | one principal value negative |
| 1394 | 1411 | one principal value negative |
| 1506 | 1530 | one principal value negative |
| 1542 | 1556 | one principal value negative |
| 2125 | 2186 | one principal value negative |
| 2188 | 2200 | one principal value negative |

A flat face binds a surface polariton near where ε rises through −1, and a small sphere resonates where it rises through −2. Taking each axis as if it were isotropic, and leaving out crossings that lie within 1 cm⁻¹ of a mode with strength along that axis:

| Axis | ε = −1 (cm⁻¹) | ε = −2 (cm⁻¹) |
| --- | --- | --- |
| x | 64, 108, 111, 119, 171, 191, 212, 247, 257, 266, 279, 288, 301, 308, 316, 328, 361, 370, 396, 408, 446, 468, 488, 498, 516, 529, 649, 673, 840, 1372, 1395, 1509, 1544 | 64, 108, 119, 160, 170, 190, 211, 247, 256, 266, 279, 287, 301, 308, 315, 328, 360, 369, 395, 408, 446, 466, 484, 496, 510, 527, 648, 672, 839, 1371, 1509, 1543 |
| y | 106, 125, 190, 198, 204, 212, 223, 233, 253, 262, 268, 291, 294, 309, 337, 340, 364, 372, 393, 409, 425, 428, 454, 482, 496, 536, 611, 661, 686, 1372, 1522, 2126, 2189 | 106, 124, 190, 198, 204, 212, 223, 233, 253, 262, 267, 291, 293, 309, 337, 340, 363, 369, 391, 408, 424, 452, 480, 495, 531, 609, 660, 684, 1371, 1518, 2126 |
| z | 95, 111, 124, 137, 202, 209, 230, 238, 252, 262, 275, 281, 294, 307, 329, 346, 350, 416, 476, 495, 510, 575, 599, 1371, 1403, 1507, 1550, 2179, 2189 | 95, 111, 124, 137, 202, 209, 230, 252, 262, 275, 281, 291, 293, 344, 416, 475, 495, 509, 567, 597, 1370, 1401, 1507, 1548, 2171 |

With a break of under 0.5 cm⁻¹ taken as none, the widest band in which ε is under −1 is 447.6–468.2 cm⁻¹ along x, 341.1–363.7 cm⁻¹ along y and 2124.5–2179.2 cm⁻¹ along z. Such a band can end within 1 cm⁻¹ of a mode, and so at a crossing that the table leaves out.

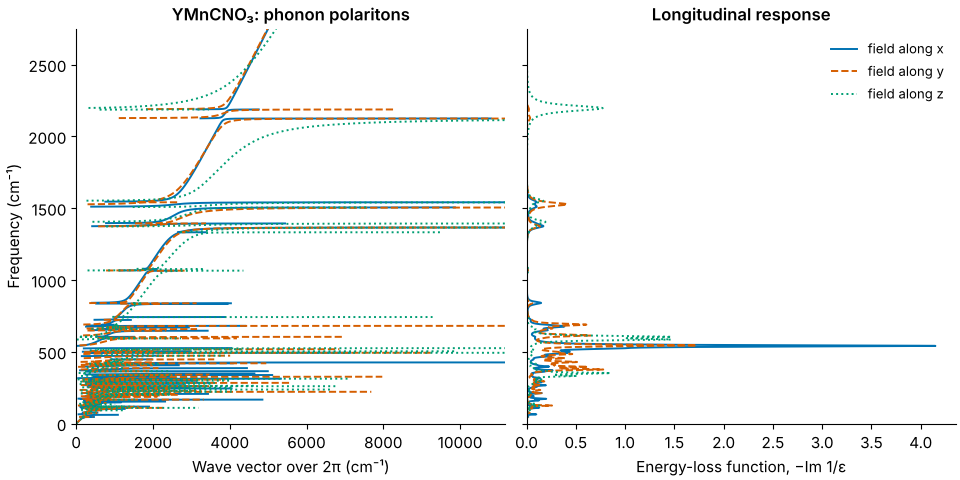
Left: the dispersion of light in polymorph S17 of YMnCNO3, without damping, for a field along each Cartesian axis. No wave travels where a curve is missing. Right: the energy-loss function with the assumed widths, which peaks at the longitudinal frequencies.

The widest ranges over which it is hyperbolic without a break, on a grid with steps of 0.46 cm⁻¹, are 433–526, 277–341 and 2125–2186 cm⁻¹.
